# Thermal expansion and heat capacity: Y2V4Cu3O16, polymorph S4

The nominal charges in Y2V4Cu3O16 are Y +3, V +5, Cu +2 and O -2.

The phonons here are calculated in the learned interatomic potential that was used for the structure search.

A harmonic crystal doesn't expand. A real one does because its frequencies change with strain, so that straining it can lower the phonons' free energy at the cost of some elastic energy. Two routes are taken. The first expands to first order about the static structure, which gives every direction. The second finds the least of the free energy over several volumes, which also gives the bulk modulus against temperature, but it keeps the static shape of the cell at each volume. Neither includes the change of frequency that the phonons' own amplitudes bring.

## Polymorph S4

The structure (P1, 25 atoms) was taken from DFT and relaxed again in the learned potential, since phonons need a structure at rest in the forces that are used. Its volume went from 11.595 to 11.652 Å³ per atom, a change of 0.5%, and the furthest that an atom moved within the cell was 0.045 Å. The conventional cell is then a = 5.129, b = 6.519 and c = 9.886 Å, with α = 99.3°, β = 99.9° and γ = 112.5°.

The force constants come from moving each of the 25 atoms of the primitive cell by ±0.02 Å along three axes, in a supercell of 2825 atoms. On a mesh of 12×10×6 wave vectors, which avoids Γ, the frequencies reach 29.28 THz and average 11.60 THz. The lowest is 0.38 THz, so none is imaginary.

The mesh's modes are spread as follows, per atom of the crystal. Each mode is divided among the elements by their shares of its kinetic energy.

| Frequency (THz) | All | O | V | Cu | Y |
| --- | --- | --- | --- | --- | --- |
| 0.00 to 0.98 | 0.0028 | 0.0009 | 0.0007 | 0.0007 | 0.0006 |
| 0.98 to 1.95 | 0.0234 | 0.0068 | 0.0051 | 0.0068 | 0.0047 |
| 1.95 to 2.93 | 0.1226 | 0.0277 | 0.0179 | 0.0623 | 0.0147 |
| 2.93 to 3.90 | 0.1921 | 0.0593 | 0.0303 | 0.0662 | 0.0364 |
| 3.90 to 4.88 | 0.2439 | 0.0830 | 0.0425 | 0.0650 | 0.0533 |
| 4.88 to 5.86 | 0.2201 | 0.0930 | 0.0418 | 0.0391 | 0.0463 |
| 5.86 to 6.83 | 0.2228 | 0.1175 | 0.0413 | 0.0255 | 0.0384 |
| 6.83 to 7.81 | 0.2013 | 0.1185 | 0.0375 | 0.0222 | 0.0231 |
| 7.81 to 8.79 | 0.1522 | 0.0993 | 0.0320 | 0.0129 | 0.0081 |
| 8.79 to 9.76 | 0.1633 | 0.1189 | 0.0245 | 0.0152 | 0.0048 |
| 9.76 to 10.74 | 0.1391 | 0.1069 | 0.0178 | 0.0114 | 0.0031 |
| 10.74 to 11.71 | 0.1429 | 0.1252 | 0.0105 | 0.0051 | 0.0021 |
| 11.71 to 12.69 | 0.1527 | 0.1385 | 0.0084 | 0.0044 | 0.0014 |
| 12.69 to 13.67 | 0.1403 | 0.1276 | 0.0082 | 0.0033 | 0.0012 |
| 13.67 to 14.64 | 0.0937 | 0.0819 | 0.0068 | 0.0044 | 0.0006 |
| 14.64 to 15.62 | 0.0668 | 0.0577 | 0.0029 | 0.0061 | 0.0001 |
| 15.62 to 16.60 | 0.0472 | 0.0409 | 0.0010 | 0.0053 | 0.0001 |
| 16.60 to 17.57 | 0.0328 | 0.0293 | 0.0005 | 0.0029 | 0.0000 |
| 20.50 to 21.48 | 0.0461 | 0.0315 | 0.0145 | 0.0001 | 0.0000 |
| 21.48 to 22.45 | 0.1104 | 0.0749 | 0.0352 | 0.0002 | 0.0001 |
| 22.45 to 23.43 | 0.1222 | 0.0858 | 0.0360 | 0.0002 | 0.0002 |
| 23.43 to 24.41 | 0.0818 | 0.0648 | 0.0167 | 0.0002 | 0.0001 |
| 24.41 to 25.38 | 0.1043 | 0.0902 | 0.0137 | 0.0003 | 0.0002 |
| 25.38 to 26.36 | 0.0644 | 0.0542 | 0.0100 | 0.0001 | 0.0001 |
| 26.36 to 27.33 | 0.0592 | 0.0455 | 0.0135 | 0.0001 | 0.0001 |
| 27.33 to 28.31 | 0.0114 | 0.0085 | 0.0029 | 0.0000 | 0.0000 |
| 28.31 to 29.29 | 0.0400 | 0.0319 | 0.0078 | 0.0002 | 0.0000 |

### Heat capacity and entropy

With x = hν/kT, a mode adds k·x²eˣ/(eˣ − 1)² to the heat capacity, k[x/(eˣ − 1) − ln(1 − e⁻ˣ)] to the entropy, and hν/2 + kT ln(1 − e⁻ˣ) to the free energy. These are averaged over the mesh, and given per atom. The mean square frequency is 190.63 THz², which corresponds to a Debye temperature of (h/k)·√(5⟨ν²⟩/3) = 855 K.

| T (K) | Free energy (meV) | Energy (meV) | Entropy (k) | Cv (k) | Cv (J/(g K)) |
| --- | --- | --- | --- | --- | --- |
| 0 | 71.97 | 71.97 | 0.0000 | 0.0000 | 0.0000 |
| 30 | 71.95 | 72.03 | 0.0300 | 0.0950 | 0.0238 |
| 40 | 71.91 | 72.16 | 0.0707 | 0.1974 | 0.0495 |
| 50 | 71.83 | 72.38 | 0.1276 | 0.3188 | 0.0800 |
| 75 | 71.36 | 73.41 | 0.3179 | 0.6414 | 0.1610 |
| 100 | 70.43 | 75.12 | 0.5444 | 0.9414 | 0.2363 |
| 125 | 69.00 | 77.44 | 0.7831 | 1.2010 | 0.3014 |
| 150 | 67.06 | 80.27 | 1.0221 | 1.4212 | 0.3567 |
| 200 | 61.65 | 87.18 | 1.4811 | 1.7688 | 0.4439 |
| 250 | 54.35 | 95.38 | 1.9049 | 2.0267 | 0.5087 |
| 300 | 45.29 | 104.55 | 2.2924 | 2.2208 | 0.5574 |
| 350 | 34.64 | 114.45 | 2.6463 | 2.3681 | 0.5944 |
| 400 | 22.53 | 124.91 | 2.9702 | 2.4808 | 0.6226 |
| 450 | 9.08 | 135.80 | 3.2677 | 2.5679 | 0.6445 |
| 500 | −5.59 | 147.01 | 3.5419 | 2.6361 | 0.6616 |
| 600 | −38.28 | 170.18 | 4.0318 | 2.7334 | 0.6860 |
| 700 | −74.90 | 194.03 | 4.4583 | 2.7974 | 0.7021 |
| 800 | −114.97 | 218.33 | 4.8348 | 2.8413 | 0.7131 |
| 900 | −158.11 | 242.96 | 5.1714 | 2.8726 | 0.7210 |
| 1000 | −204.01 | 267.82 | 5.4753 | 2.8956 | 0.7267 |

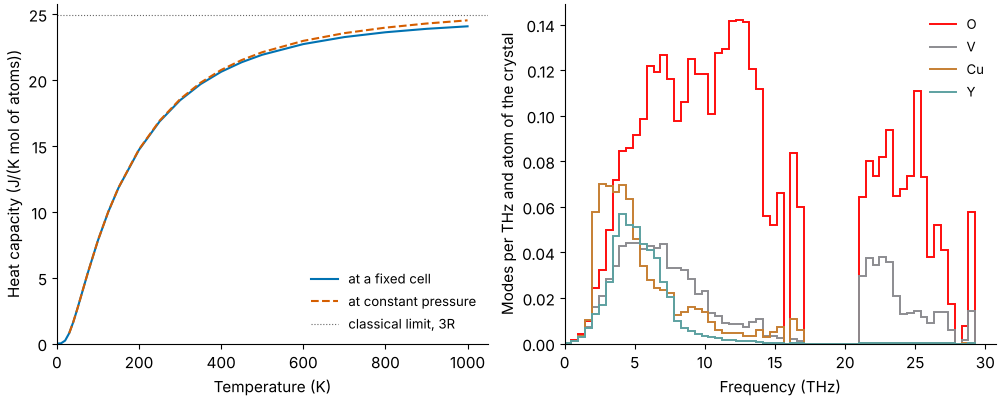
The lattice's heat capacity in S4 (left), and the density of the phonons from which it comes, divided among the elements by their shares of each mode's kinetic energy (right).

### Stiffness

The cell was strained by ±0.6% in each of the six Voigt directions, with shears as engineering strains, and its atoms were relaxed each time. x, y and z are the Cartesian axes in which the conventional cell's unit vectors are a = (1.000, 0.000, 0.000), b = (−0.383, 0.924, 0.000), c = (−0.171, −0.246, 0.954). Stresses are in GPa, and positive in tension.

| Strain | xx | yy | zz | yz | xz | xy | Energy (meV/atom) | Largest shift (Å) |
| --- | --- | --- | --- | --- | --- | --- | --- | --- |
| +xx | 1.164 | 0.457 | 0.592 | 0.019 | −0.087 | 0.031 | 0.256 | 0.015 |
| −xx | −1.199 | −0.474 | −0.612 | −0.022 | 0.097 | −0.032 | 0.261 | 0.016 |
| +yy | 0.458 | 1.167 | 0.546 | −0.016 | 0.037 | 0.008 | 0.257 | 0.012 |
| −yy | −0.474 | −1.214 | −0.570 | 0.017 | −0.039 | −0.011 | 0.265 | 0.013 |
| +zz | 0.593 | 0.549 | 1.388 | 0.041 | 0.124 | −0.016 | 0.304 | 0.016 |
| −zz | −0.612 | −0.568 | −1.435 | −0.052 | −0.130 | 0.016 | 0.312 | 0.016 |
| +yz | 0.020 | −0.017 | 0.046 | 0.306 | 0.007 | 0.033 | 0.068 | 0.011 |
| −yz | −0.020 | 0.016 | −0.047 | −0.303 | −0.008 | −0.032 | 0.068 | 0.011 |
| +xz | −0.092 | 0.039 | 0.126 | 0.007 | 0.362 | −0.013 | 0.079 | 0.012 |
| −xz | 0.091 | −0.039 | −0.128 | −0.008 | −0.359 | 0.012 | 0.078 | 0.012 |
| +xy | 0.031 | 0.009 | −0.018 | 0.031 | −0.012 | 0.296 | 0.067 | 0.007 |
| −xy | −0.032 | −0.009 | 0.014 | −0.034 | 0.012 | −0.299 | 0.067 | 0.007 |

Each column of the stiffness is the difference between two such stresses over 0.012. So C₁₁ = (1.164 − (−1.199))/0.012 = 197.0 GPa. Making the matrix symmetric and giving it the relaxed structure's symmetry changes no entry by more than 0.1 GPa.

| C (GPa) | xx | yy | zz | yz | xz | xy |
| --- | --- | --- | --- | --- | --- | --- |
| xx | 197.0 | 77.6 | 100.4 | 3.4 | −15.3 | 5.3 |
| yy | 77.6 | 198.5 | 93.1 | −2.7 | 6.5 | 1.5 |
| zz | 100.4 | 93.1 | 235.2 | 7.8 | 21.1 | −2.6 |
| yz | 3.4 | −2.7 | 7.8 | 50.7 | 1.2 | 5.4 |
| xz | −15.3 | 6.5 | 21.1 | 1.2 | 60.0 | −2.0 |
| xy | 5.3 | 1.5 | −2.6 | 5.4 | −2.0 | 49.6 |

Its least eigenvalue is 43.9 GPa, so it resists every strain. Its inverse is the compliance S, and one over the sum of S's upper left nine entries is the static bulk modulus under even pressure, 128.1 GPa.

### Grüneisen parameters

The force constants were calculated again in each of the twelve strained cells. A mode with eigenvector e and angular frequency ω then has γᵢ = −⟨e|∂D/∂εᵢ|e⟩/(2ω²) = −∂ln ω/∂εᵢ, where D is the dynamical matrix, and its volume parameter is the mean of γ along x, y and z. The optical modes at Γ are these. Modes within 0.005 THz share their mean. No separate long-range electric term is added to the phonons, so the splitting of longitudinal from transverse optical modes is missing at Γ and rough near it.

| Mode | THz | Mostly | γ xx | γ yy | γ zz | γ volume |
| --- | --- | --- | --- | --- | --- | --- |
| 4 | 2.38 | Cu 70% | −2.04 | −1.43 | −3.34 | −2.27 |
| 5 | 2.82 | Cu 63% | 1.32 | 0.80 | −0.58 | 0.52 |
| 6 | 3.20 | Cu 40% | −0.18 | 0.41 | −0.37 | −0.05 |
| 7 | 3.23 | Cu 38% | 0.52 | 1.33 | 0.96 | 0.94 |
| 8 | 3.45 | Cu 48% | −0.19 | 0.80 | 0.53 | 0.38 |
| 9 | 3.72 | O 47% | −0.19 | 0.20 | −0.91 | −0.30 |
| 10 | 3.96 | O 47% | 0.08 | 0.76 | 0.09 | 0.31 |
| 11 | 4.18 | O 39% | 0.22 | 1.08 | 0.28 | 0.53 |
| 12 | 4.30 | O 39% | 0.61 | 0.52 | −0.18 | 0.31 |
| 13 | 4.46 | Cu 38% | 1.24 | −0.41 | 0.93 | 0.59 |
| 14 | 4.67 | Cu 37% | 0.27 | 0.88 | −0.15 | 0.33 |
| 15 | 4.94 | O 44% | 1.12 | 0.93 | 0.75 | 0.93 |
| 16 | 5.01 | Y 30% | 0.79 | 1.31 | 0.67 | 0.92 |
| 17 | 5.18 | Y 53% | 1.01 | 1.65 | 1.58 | 1.42 |
| 18 | 5.48 | Y 40% | 1.12 | 2.02 | 0.97 | 1.37 |
| 19 | 5.60 | O 39% | 1.99 | 1.62 | 2.16 | 1.92 |
| 20 | 5.86 | O 49% | 1.00 | 0.92 | 0.77 | 0.90 |
| 21 | 5.92 | O 50% | 0.40 | 1.26 | 0.63 | 0.76 |
| 22 | 6.21 | O 54% | 0.44 | 0.93 | 1.09 | 0.82 |
| 23 | 6.37 | O 41% | 0.83 | 1.08 | 0.54 | 0.82 |
| 24 | 6.43 | O 66% | 1.00 | 0.96 | 1.23 | 1.06 |
| 25 | 6.62 | O 49% | 0.53 | 1.56 | 1.06 | 1.05 |
| 26 | 6.71 | O 42% | 1.92 | 1.67 | 1.45 | 1.68 |
| 27 | 6.85 | O 65% | 0.58 | 0.92 | 1.10 | 0.87 |
| 28 | 7.18 | O 51% | 0.50 | 0.88 | 1.15 | 0.85 |
| 29 | 7.43 | O 62% | 0.65 | 1.23 | 1.10 | 1.00 |
| 30 | 7.87 | O 74% | 0.62 | 1.17 | 0.50 | 0.77 |
| 31 | 7.95 | O 63% | 0.77 | 0.62 | 0.99 | 0.79 |
| 32 | 8.04 | O 55% | 0.19 | 0.23 | 0.88 | 0.43 |
| 33 | 8.46 | O 68% | 0.41 | 0.57 | 0.58 | 0.52 |
| 34 | 8.48 | O 69% | 0.62 | 0.88 | 0.66 | 0.72 |
| 35 | 8.64 | O 74% | 0.64 | 0.48 | 0.41 | 0.51 |
| 36 | 8.91 | O 74% | 0.19 | −0.29 | 0.01 | −0.03 |
| 37 | 9.10 | O 66% | 0.82 | 0.96 | 0.87 | 0.88 |
| 38 | 9.33 | O 77% | 0.47 | 0.36 | 0.32 | 0.38 |
| 39 | 9.44 | O 78% | 0.61 | 1.11 | 0.59 | 0.77 |
| 40 | 9.97 | O 74% | 1.02 | 0.81 | 1.28 | 1.04 |
| 41 | 10.07 | O 70% | 1.28 | 1.06 | 1.63 | 1.32 |
| 42 | 10.52 | O 90% | 0.86 | 0.28 | 0.85 | 0.66 |
| 43 | 10.80 | O 81% | 0.99 | 1.48 | 1.35 | 1.27 |
| 44 | 11.04 | O 89% | 0.90 | 1.16 | 1.01 | 1.02 |
| 45 | 11.09 | O 92% | 0.90 | 0.59 | 0.73 | 0.74 |
| 46 | 11.55 | O 85% | 0.72 | 0.80 | 1.06 | 0.86 |
| 47 | 11.72 | O 90% | 0.74 | 0.74 | 0.56 | 0.68 |
| 48 | 12.27 | O 91% | 0.88 | 1.37 | 1.23 | 1.16 |
| 49 | 12.37 | O 92% | 0.81 | 1.37 | 0.88 | 1.02 |
| 50 | 12.47 | O 87% | 1.08 | 0.69 | 1.48 | 1.08 |
| 51 | 12.89 | O 86% | 0.71 | 0.95 | 1.20 | 0.95 |
| 52 | 13.11 | O 93% | 0.75 | 1.40 | 0.68 | 0.95 |
| 53 | 13.36 | O 91% | 1.04 | 1.25 | 0.91 | 1.07 |
| 54 | 13.91 | O 83% | 0.67 | 0.94 | 1.42 | 1.01 |
| 55 | 14.49 | O 92% | 1.25 | 1.33 | 1.40 | 1.33 |
| 56 | 14.72 | O 86% | 1.02 | 1.10 | 1.77 | 1.30 |
| 57 | 15.54 | O 90% | 2.01 | 0.79 | 1.08 | 1.29 |
| 58 | 16.53 | O 87% | 0.62 | 0.25 | 2.20 | 1.02 |
| 59 | 17.07 | O 91% | 1.71 | 1.38 | 1.09 | 1.39 |
| 60 | 21.25 | O 67% | 0.98 | 0.79 | 1.18 | 0.98 |
| 61 | 21.42 | O 70% | 0.97 | 1.06 | 1.05 | 1.03 |
| 62 | 21.88 | O 64% | 0.78 | 0.58 | 1.10 | 0.82 |
| 63 | 22.31 | O 66% | 0.82 | 0.86 | 0.81 | 0.83 |
| 64 | 22.40 | O 68% | 0.76 | 0.63 | 0.88 | 0.76 |
| 65 | 22.87 | O 65% | 0.82 | 0.64 | 0.91 | 0.79 |
| 66 | 23.08 | O 70% | 0.61 | 0.64 | 0.82 | 0.69 |
| 67 | 23.48 | O 80% | 0.73 | 0.67 | 0.89 | 0.76 |
| 68 | 23.55 | O 71% | 0.77 | 0.45 | 0.75 | 0.66 |
| 69 | 24.12 | O 87% | 0.73 | 0.63 | 0.91 | 0.76 |
| 70 | 24.36 | O 77% | 0.72 | 0.69 | 0.72 | 0.71 |
| 71 | 25.05 | O 83% | 0.36 | 0.28 | 0.25 | 0.30 |
| 72 | 25.36 | O 95% | 0.72 | 0.60 | 0.58 | 0.64 |
| 73 | 25.79 | O 94% | 0.53 | 0.61 | 0.65 | 0.60 |
| 74 | 27.50 | O 76% | 0.37 | 0.32 | 0.73 | 0.48 |
| 75 | 28.80 | O 79% | 0.46 | 0.29 | 1.10 | 0.62 |

Over the whole mesh, with the branches numbered by frequency at each wave vector:

| Branch | Range (THz) | Mean γ | Its standard deviation | Heat capacity at 300 K (k) | Mostly |
| --- | --- | --- | --- | --- | --- |
| 1 | 0.38 to 2.46 | 0.71 | 0.60 | 0.992 | Cu 47% |
| 2 | 0.44 to 2.82 | 0.52 | 0.69 | 0.989 | Cu 47% |
| 3 | 0.83 to 3.07 | 0.26 | 0.59 | 0.986 | Cu 47% |
| 4 | 2.08 to 3.26 | 0.42 | 0.65 | 0.983 | Cu 44% |
| 5 | 2.51 to 3.50 | 0.21 | 0.35 | 0.980 | Cu 41% |
| 6 | 2.87 to 3.68 | 0.38 | 0.41 | 0.977 | Cu 35% |
| 7 | 3.23 to 3.78 | 0.48 | 0.37 | 0.974 | Cu 33% |
| 8 | 3.45 to 3.98 | 0.41 | 0.34 | 0.971 | O 33% |
| 9 | 3.69 to 4.07 | 0.44 | 0.35 | 0.968 | O 35% |
| 10 | 3.84 to 4.36 | 0.59 | 0.30 | 0.966 | O 33% |
| 11 | 4.01 to 4.45 | 0.51 | 0.26 | 0.963 | O 33% |
| 12 | 4.16 to 4.57 | 0.62 | 0.28 | 0.960 | O 34% |
| 13 | 4.28 to 4.78 | 0.70 | 0.25 | 0.957 | O 34% |
| 14 | 4.45 to 4.95 | 0.77 | 0.25 | 0.954 | O 36% |
| 15 | 4.61 to 5.06 | 0.86 | 0.28 | 0.951 | O 38% |
| 16 | 4.78 to 5.24 | 0.92 | 0.26 | 0.948 | O 39% |
| 17 | 4.99 to 5.42 | 0.97 | 0.25 | 0.944 | O 40% |
| 18 | 5.20 to 5.56 | 1.05 | 0.23 | 0.940 | O 41% |
| 19 | 5.31 to 5.75 | 1.11 | 0.28 | 0.937 | O 44% |
| 20 | 5.49 to 5.91 | 1.13 | 0.27 | 0.933 | O 48% |
| 21 | 5.73 to 6.08 | 0.96 | 0.28 | 0.929 | O 51% |
| 22 | 5.92 to 6.31 | 0.99 | 0.23 | 0.924 | O 52% |
| 23 | 6.07 to 6.49 | 0.96 | 0.26 | 0.920 | O 53% |
| 24 | 6.19 to 6.65 | 0.96 | 0.23 | 0.916 | O 52% |
| 25 | 6.42 to 6.80 | 0.95 | 0.22 | 0.912 | O 55% |
| 26 | 6.68 to 6.96 | 0.96 | 0.21 | 0.907 | O 55% |
| 27 | 6.81 to 7.13 | 0.97 | 0.19 | 0.902 | O 56% |
| 28 | 7.00 to 7.47 | 0.92 | 0.20 | 0.897 | O 58% |
| 29 | 7.08 to 7.60 | 0.90 | 0.20 | 0.892 | O 59% |
| 30 | 7.36 to 7.84 | 0.83 | 0.21 | 0.887 | O 62% |
| 31 | 7.46 to 8.07 | 0.77 | 0.21 | 0.881 | O 62% |
| 32 | 7.81 to 8.38 | 0.69 | 0.19 | 0.873 | O 64% |
| 33 | 8.08 to 8.53 | 0.65 | 0.14 | 0.866 | O 64% |
| 34 | 8.30 to 8.79 | 0.75 | 0.22 | 0.858 | O 66% |
| 35 | 8.57 to 8.99 | 0.62 | 0.19 | 0.851 | O 69% |
| 36 | 8.86 to 9.25 | 0.71 | 0.18 | 0.843 | O 72% |
| 37 | 9.06 to 9.40 | 0.72 | 0.16 | 0.836 | O 72% |
| 38 | 9.18 to 9.64 | 0.72 | 0.19 | 0.829 | O 76% |
| 39 | 9.44 to 9.89 | 0.73 | 0.15 | 0.820 | O 73% |
| 40 | 9.80 to 10.27 | 0.73 | 0.21 | 0.811 | O 77% |
| 41 | 10.01 to 10.55 | 0.85 | 0.24 | 0.803 | O 74% |
| 42 | 10.30 to 10.91 | 0.83 | 0.19 | 0.793 | O 81% |
| 43 | 10.62 to 11.05 | 0.79 | 0.19 | 0.783 | O 83% |
| 44 | 10.84 to 11.36 | 0.81 | 0.11 | 0.774 | O 89% |
| 45 | 11.11 to 11.66 | 0.83 | 0.12 | 0.764 | O 90% |
| 46 | 11.40 to 11.86 | 0.98 | 0.14 | 0.754 | O 89% |
| 47 | 11.74 to 12.11 | 1.00 | 0.10 | 0.744 | O 91% |
| 48 | 12.00 to 12.32 | 1.07 | 0.10 | 0.736 | O 91% |
| 49 | 12.17 to 12.69 | 1.03 | 0.10 | 0.726 | O 91% |
| 50 | 12.48 to 12.97 | 1.10 | 0.08 | 0.717 | O 91% |
| 51 | 12.77 to 13.16 | 1.10 | 0.08 | 0.707 | O 92% |
| 52 | 12.99 to 13.43 | 1.07 | 0.06 | 0.698 | O 90% |
| 53 | 13.26 to 13.71 | 1.04 | 0.07 | 0.688 | O 89% |
| 54 | 13.66 to 14.04 | 1.05 | 0.07 | 0.675 | O 86% |
| 55 | 13.90 to 14.56 | 1.13 | 0.11 | 0.663 | O 89% |
| 56 | 14.37 to 14.84 | 1.23 | 0.07 | 0.644 | O 86% |
| 57 | 15.04 to 15.58 | 1.31 | 0.03 | 0.620 | O 87% |
| 58 | 16.36 to 16.59 | 1.17 | 0.16 | 0.578 | O 86% |
| 59 | 16.51 to 17.08 | 1.31 | 0.15 | 0.567 | O 89% |
| 60 | 21.03 to 21.39 | 0.96 | 0.02 | 0.415 | O 68% |
| 61 | 21.27 to 21.90 | 0.91 | 0.06 | 0.401 | O 68% |
| 62 | 21.71 to 22.23 | 0.90 | 0.05 | 0.391 | O 68% |
| 63 | 22.04 to 22.60 | 0.80 | 0.04 | 0.379 | O 67% |
| 64 | 22.39 to 22.95 | 0.79 | 0.06 | 0.369 | O 69% |
| 65 | 22.73 to 23.19 | 0.73 | 0.04 | 0.361 | O 69% |
| 66 | 23.12 to 23.64 | 0.69 | 0.04 | 0.351 | O 74% |
| 67 | 23.30 to 23.91 | 0.73 | 0.04 | 0.342 | O 75% |
| 68 | 23.59 to 24.56 | 0.70 | 0.04 | 0.325 | O 84% |
| 69 | 24.13 to 24.99 | 0.66 | 0.06 | 0.315 | O 84% |
| 70 | 24.36 to 25.32 | 0.60 | 0.10 | 0.302 | O 85% |
| 71 | 25.05 to 25.58 | 0.59 | 0.08 | 0.295 | O 91% |
| 72 | 25.35 to 26.27 | 0.52 | 0.07 | 0.284 | O 82% |
| 73 | 25.80 to 26.89 | 0.54 | 0.05 | 0.267 | O 80% |
| 74 | 26.75 to 27.69 | 0.53 | 0.05 | 0.251 | O 75% |
| 75 | 28.73 to 29.28 | 0.61 | 0.01 | 0.213 | O 80% |

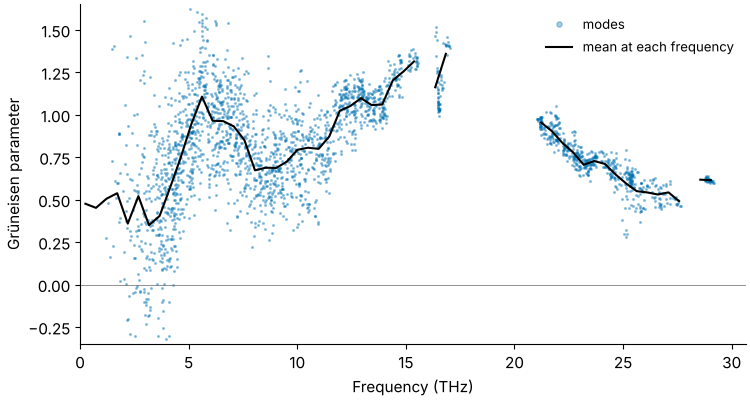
The volume Grüneisen parameters of 2,500 modes of S4 picked at random from the mesh, of which 21 lie outside the plot. A positive one softens as the crystal swells. Modes with a negative one hold 2.8% of the heat capacity at 300 K.

### Expansion to first order

Warming at a fixed cell builds up a thermal pressure, positive in compression, whose slope with temperature is Σ c·γᵢ/V over the modes, where c is a mode's heat capacity. Letting the cell yield turns that into α = S·Σ c·γ/V. At 300 K, Cv = 2.2208 k per atom and V = 11.652 Å³ per atom, so Cv/V = 2.6315 MPa/K.

| Direction | γ, weighted by heat capacity | Thermal pressure's slope (MPa/K) | α (10⁻⁶/K) |
| --- | --- | --- | --- |
| xx | 0.759 | 1.998 | 5.74 |
| yy | 0.893 | 2.349 | 8.15 |
| zz | 0.759 | 1.996 | 2.61 |
| yz | −0.015 | −0.039 | −2.03 |
| xz | 0.092 | 0.242 | 4.00 |
| xy | 0.154 | 0.406 | 7.85 |

The first three add up to a volume coefficient of 16.5×10⁻⁶/K, and the shears are engineering strains. The tensor's principal values are 0.5, 4.9, 11.1×10⁻⁶/K. Zero-point motion alone swells the static cell by 0.62% in volume. The heat capacity at constant pressure adds T·V·α·C·α, which is 0.0101 k per atom at 300 K.

| T (K) | γ = αBV/Cv | α along a (10⁻⁶/K) | along b | along c | α volume | Volume over the static one (%) | Cp (J/(K mol of atoms)) |
| --- | --- | --- | --- | --- | --- | --- | --- |
| 30 | 0.527 | 0.37 | 0.14 | −0.37 | 0.46 | 0.622 | 0.790 |
| 40 | 0.572 | 0.70 | 0.30 | −0.55 | 1.04 | 0.622 | 1.641 |
| 50 | 0.616 | 1.03 | 0.52 | −0.60 | 1.82 | 0.624 | 2.651 |
| 75 | 0.690 | 1.83 | 1.19 | −0.32 | 4.09 | 0.631 | 5.335 |
| 100 | 0.730 | 2.56 | 1.90 | 0.15 | 6.35 | 0.644 | 7.833 |
| 125 | 0.754 | 3.19 | 2.54 | 0.65 | 8.38 | 0.663 | 9.997 |
| 150 | 0.771 | 3.74 | 3.09 | 1.13 | 10.14 | 0.686 | 11.835 |
| 200 | 0.791 | 4.62 | 3.95 | 1.97 | 12.93 | 0.744 | 14.743 |
| 250 | 0.799 | 5.26 | 4.57 | 2.65 | 14.98 | 0.814 | 16.910 |
| 300 | 0.803 | 5.74 | 5.01 | 3.19 | 16.50 | 0.893 | 18.549 |
| 350 | 0.805 | 6.09 | 5.34 | 3.61 | 17.62 | 0.978 | 19.800 |
| 400 | 0.805 | 6.36 | 5.59 | 3.94 | 18.47 | 1.069 | 20.764 |
| 450 | 0.805 | 6.56 | 5.77 | 4.19 | 19.12 | 1.163 | 21.516 |
| 500 | 0.805 | 6.72 | 5.92 | 4.39 | 19.63 | 1.260 | 22.110 |
| 600 | 0.805 | 6.94 | 6.12 | 4.68 | 20.34 | 1.460 | 22.973 |
| 700 | 0.804 | 7.09 | 6.25 | 4.87 | 20.80 | 1.666 | 23.558 |
| 800 | 0.804 | 7.19 | 6.34 | 5.00 | 21.12 | 1.875 | 23.976 |
| 900 | 0.804 | 7.26 | 6.40 | 5.10 | 21.35 | 2.088 | 24.288 |
| 1000 | 0.803 | 7.31 | 6.45 | 5.16 | 21.51 | 2.302 | 24.530 |

Under 30 K the mesh is too coarse for the few modes that count.

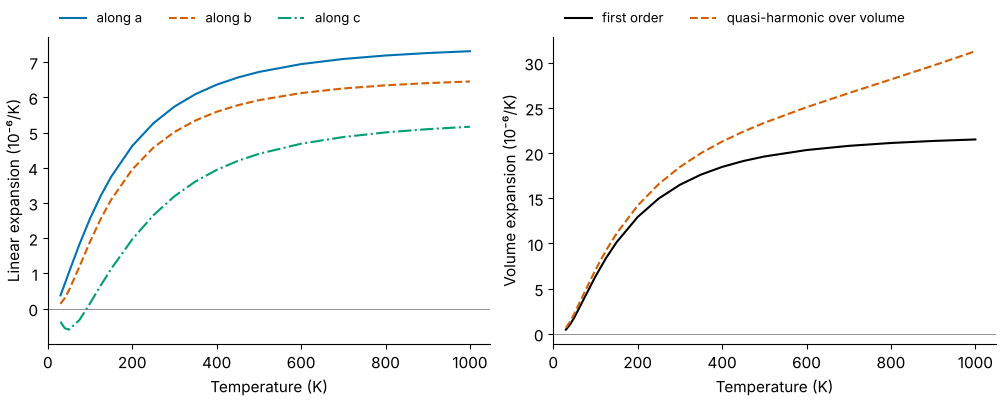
The coefficients of thermal expansion of S4, along the conventional cell's axes to first order (left) and of its volume (right). The quasi-harmonic curve ends where its least free energy leaves the volumes in the fit, or at 1,000 K.

### The quasi-harmonic approximation over volume

At each of these volumes the cell's shape and the atoms were relaxed in the static potential, and the phonons were calculated again. Energies are in meV per atom, the static one being measured from the static minimum.

| Change (%) | Volume (Å³/atom) | Static energy | Static pressure (GPa) | Lowest mode (THz) | Mean (THz) | Phonons' free energy at 0 K | 300 K | 600 K | 900 K | In the fit |
| --- | --- | --- | --- | --- | --- | --- | --- | --- | --- | --- |
| −3.5 | 11.244 | 6.07 | 4.920 | 0.40 | 11.926 | 73.98 | 48.04 | −33.87 | −151.83 | yes |
| −2.0 | 11.419 | 1.93 | 2.702 | 0.40 | 11.786 | 73.12 | 46.88 | −35.72 | −154.47 | yes |
| −1.0 | 11.535 | 0.47 | 1.317 | 0.40 | 11.694 | 72.54 | 46.10 | −36.97 | −156.25 | yes |
| 0.0 | 11.652 | 0.00 | 0.000 | 0.39 | 11.602 | 71.97 | 45.29 | −38.28 | −158.11 | yes |
| 1.0 | 11.768 | 0.46 | −1.248 | 0.39 | 11.507 | 71.38 | 44.42 | −39.72 | −160.17 | yes |
| 2.0 | 11.885 | 1.80 | −2.425 | 0.39 | 11.417 | 70.82 | 43.60 | −41.06 | −162.10 | yes |
| 3.5 | 12.060 | 5.36 | −4.081 | 0.39 | 11.283 | 69.99 | 42.33 | −43.18 | −165.14 | yes |
| 5.0 | 12.234 | 10.65 | −5.600 | 0.38 | 11.149 | 69.16 | 41.02 | −45.40 | −168.36 | yes |
| 7.0 | 12.467 | 20.14 | −7.397 | 0.37 | 10.965 | 68.02 | 38.89 | −49.15 | −173.82 | yes |
| 9.5 | 12.759 | 35.26 | −9.107 | 0.37 | 10.791 | 66.94 | 36.75 | −52.93 | −179.34 | no |

Modes that are imaginary or under 0.1 THz are left out of the sums, and take their entropy with them. So the fit uses the longest run of volumes round the static one in which a real lowest mode keeps a third of its frequency, the share that is left out changes by under 0.05%, the cell relaxed, and the results lie on smooth curves.

The static energy is fitted by a third-order Birch–Murnaghan curve, which gives the calculated pressures within 0.04 GPa, and the phonons' free energy by a parabola, which misses it at 300 K by at most 0.115 meV per atom. Their sum F is least at the equilibrium volume. There B = V·∂²F/∂V², α = (∂s/∂V)/B with s the entropy, and Cp = Cv + T·V·B·α².

| T (K) | Volume (Å³/atom) | B (GPa) | α volume (10⁻⁶/K) | The same to first order | Cp (J/(K mol of atoms)) |
| --- | --- | --- | --- | --- | --- |
| 0 | 11.7242 | 124.7 | 0.0 | 0.0 | 0.000 |
| 50 | 11.7245 | 124.5 | 2.2 | 1.8 | 2.671 |
| 75 | 11.7254 | 124.2 | 4.7 | 4.1 | 5.373 |
| 100 | 11.7272 | 123.8 | 7.1 | 6.4 | 7.882 |
| 125 | 11.7297 | 123.3 | 9.2 | 8.4 | 10.052 |
| 150 | 11.7324 | 122.8 | 11.1 | 10.1 | 11.894 |
| 200 | 11.7401 | 121.6 | 14.2 | 12.9 | 14.806 |
| 250 | 11.7489 | 120.4 | 16.6 | 15.0 | 16.975 |
| 300 | 11.7593 | 119.1 | 18.5 | 16.5 | 18.616 |
| 350 | 11.7707 | 117.8 | 20.0 | 17.6 | 19.869 |
| 400 | 11.7829 | 116.4 | 21.3 | 18.5 | 20.836 |
| 450 | 11.7957 | 115.0 | 22.4 | 19.1 | 21.591 |
| 500 | 11.8092 | 113.6 | 23.4 | 19.6 | 22.191 |
| 600 | 11.8379 | 110.8 | 25.1 | 20.3 | 23.073 |
| 700 | 11.8685 | 107.9 | 26.6 | 20.8 | 23.685 |
| 800 | 11.9013 | 104.9 | 28.2 | 21.1 | 24.140 |
| 900 | 11.9355 | 101.8 | 29.7 | 21.3 | 24.501 |
| 1000 | 11.9719 | 98.7 | 31.3 | 21.5 | 24.806 |

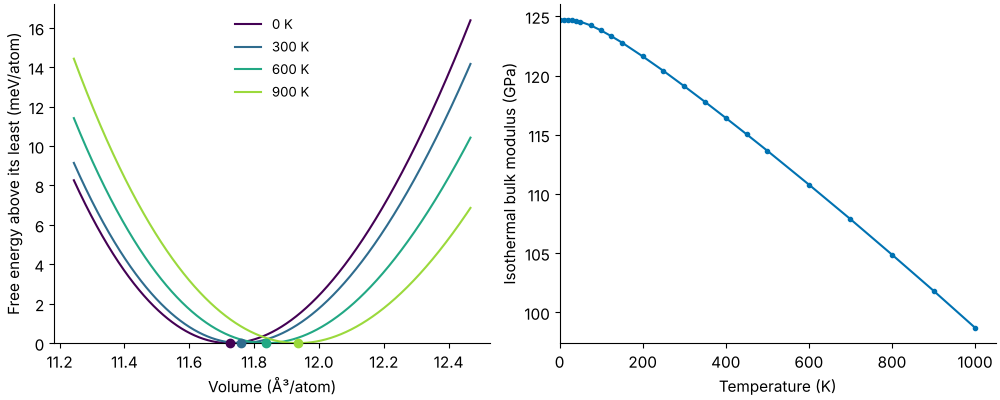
The fitted quasi-harmonic free energy of S4 against volume, each curve measured from its own lowest value, with a dot on each minimum that lies inside the range (left). The bulk modulus is the curvature at the minimum (right).

### Error bars

The first-order calculation was repeated with a supercell of 1550 atoms, a mesh of 8×6×4 and strains of ±1.0%. Its lowest mode is 0.58 THz. At 300 K the two runs give the following.

| Run | α along a (10⁻⁶/K) | along b | along c | α volume | γ = αBV/Cv | Static B (GPa) | Cp (J/(K mol of atoms)) | Entropy (J/(K mol of atoms)) |
| --- | --- | --- | --- | --- | --- | --- | --- | --- |
| Main | 5.74 | 5.01 | 3.19 | 16.50 | 0.80 | 128.14 | 18.55 | 19.06 |
| Repeated | 6.08 | 5.43 | 2.63 | 16.55 | 0.81 | 128.12 | 18.55 | 19.06 |

The fit over volume was repeated without an outer volume.

| Fit | B (GPa) | α volume (10⁻⁶/K) |
| --- | --- | --- |
| All volumes | 119.10 | 18.47 |
| Without the smallest | 118.75 | 18.10 |
| Without the largest | 120.97 | 17.78 |

The potential was tested against r²SCAN+rVV10 (with 2 of the cell's spins up and 1 down, and U = 3.60 eV on Cu, from the calculation of U) in a cell of 25 atoms of S4, at rest and with every atom moved at random by about 0.06 Å along each axis, one way and then the opposite way. The part of the forces that changes sign is harmonic, and the part that keeps its sign is anharmonic.

| Part | DFT's rms force (eV/Å) | The potential's over DFT's, by least squares | Rms miss |
| --- | --- | --- | --- |
| Harmonic | 1.3713 | 1.00 | 2% |
| Anharmonic | 0.3160 | 1.00 | 4% |

Scaling each set of constants to match DFT gives a further row. The expansion goes as the cubic constants over the square of the harmonic ones, γ as their plain ratio, B as the harmonic ones, and the entropy as −1.5R times their logarithm.

| Value | Source | Arithmetic | Change |
| --- | --- | --- | --- |
| Volume expansion, first order (10⁻⁶/K) | supercell, mesh and strain | 16.55 − 16.50 | 0.05 |
| Volume expansion, first order (10⁻⁶/K) | the two theories | 18.47 − 16.50 | 1.97 |
| Volume expansion, first order (10⁻⁶/K) | the potential against DFT | 16.50 × (1.00²/1.00 − 1) | 0.00 |
| Volume expansion, quasi-harmonic over volume (10⁻⁶/K) | the two theories | 16.50 − 18.47 | −1.97 |
| Volume expansion, quasi-harmonic over volume (10⁻⁶/K) | the fit's range | 17.78 − 18.47 | −0.69 |
| Volume expansion, quasi-harmonic over volume (10⁻⁶/K) | the potential against DFT | 18.47 × (1.00²/1.00 − 1) | 0.00 |
| Grüneisen parameter, αBV/Cv | supercell, mesh and strain | 0.81 − 0.80 | 0.01 |
| Grüneisen parameter, αBV/Cv | the two theories | 1.97 × 0.0487, which is BV/Cv in 10⁶ K | 0.10 |
| Grüneisen parameter, αBV/Cv | the potential against DFT | 0.80 × (1.00/1.00 − 1) | 0.00 |
| Cp (J/(K mol of atoms)) | supercell, mesh and strain | 18.55 − 18.55 | 0.00 |
| Cp (J/(K mol of atoms)) | the expansion's bar | 2 × 1.97/16.50 × 0.08, which is Cp − Cv | 0.02 |
| Vibrational entropy (J/(K mol of atoms)) | supercell, mesh and strain | 19.06 − 19.06 | 0.00 |
| Vibrational entropy (J/(K mol of atoms)) | the potential against DFT | 1.5R × ln 1.00 | 0.00 |
| Static bulk modulus (GPa) | supercell, mesh and strain | 128.12 − 128.14 | −0.02 |
| Static bulk modulus (GPa) | the potential against DFT | 128.14 × (1/1.00 − 1) | 0.00 |
| Bulk modulus, quasi-harmonic over volume (GPa) | the fit's range | 120.97 − 119.10 | 1.87 |
| Bulk modulus, quasi-harmonic over volume (GPa) | the potential against DFT | 119.10 × (1/1.00 − 1) | 0.00 |

A value's bar is the root of the sum of the squares of its changes, and at least one in the last place that is printed.

## The polymorph's values

| At 300 K | Value | Error bar | The bar covers |
| --- | --- | --- | --- |
| Volume expansion, first order (10⁻⁶/K) | 16.5 | ±2.0 | supercell, mesh and strain; the two theories; the potential against DFT |
| Volume expansion, quasi-harmonic over volume (10⁻⁶/K) | 18.5 | ±2.1 | the two theories; the fit's range; the potential against DFT |
| Grüneisen parameter, αBV/Cv | 0.80 | ±0.10 | supercell, mesh and strain; the two theories; the potential against DFT |
| Cp (J/(K mol of atoms)) | 18.55 | ±0.02 | supercell, mesh and strain; the expansion's bar |
| Vibrational entropy (J/(K mol of atoms)) | 19.06 | ±0.01 | supercell, mesh and strain; the potential against DFT |
| Static bulk modulus (GPa) | 128.1 | ±0.1 | supercell, mesh and strain; the potential against DFT |
| Bulk modulus, quasi-harmonic over volume (GPa) | 119.1 | ±1.9 | the fit's range; the potential against DFT |
| Cp (J/(g K)) | 0.560 | ±0.001 | supercell, mesh and strain; the expansion's bar |
| Debye temperature of the hot limit, from the mean square frequency (K) | 855 | not calculated | nothing |

The linear expansion of S4 at 300 K, to first order and in 10⁻⁶/K, is:

| Run | Along a | Along b | Along c | Least principal value | Middle | Greatest |
| --- | --- | --- | --- | --- | --- | --- |
| Main | 5.7 | 5.0 | 3.2 | 0.5 | 4.9 | 11.1 |
| Repeated with other settings | 6.1 | 5.4 | 2.6 | 0.7 | 5.3 | 10.6 |

As a test, six supercells were drawn from the harmonic phonons' own distribution of displacements, with zero-point motion. This is the rms force that the harmonic constants miss in them, as a share of the whole, at the first of 100, 300 and 600 K where it passes 40%. The test's supercell is smaller than the phonons', and has harmonic constants of its own. A large share need not shift an element's mean frequency much.

| T (K) | All atoms of S4 | O | V | Cu | Y |
| --- | --- | --- | --- | --- | --- |
| 600 | 29% | 29% | 24% | 43% | 30% |

No bar covers anharmonicity beyond the quasi-harmonic level or the functional's error. The test against DFT enters only as overall ratios of the forces in a fixed cell, and strains nothing, so the potential's error can be far over these bars, most of all in the bulk modulus. The potential has no spins, so magnetic order, its heat capacity and its coupling to the lattice are left out. For Cu in S4 43% of the rms force isn't harmonic at 600 K, so that element's motion is rough from there. No separate long-range electric term is added to the phonons, so the splitting of longitudinal from transverse optical modes is missing at Γ and rough near it. Values above room temperature assume that the phase survives.
